# Fermi surface and conduction: SrNb5Pt3, polymorph F1

The bands are VASP's, in r²SCAN, with a Hubbard U where the polymorph has one.

SrNb5Pt3 is treated as an alloy, with no charges.

## Fermi surface and conduction of SrNb5Pt3 (F1)

The values are those of state F1-1, which stands for the polymorph.

The cell, in Å, is the one relaxed in r²SCAN+rVV10, with 36 atoms. Tensors are in its Cartesian frame.

```
    6.4308     0.0000     0.0005
    0.0001     6.6876    -0.0001
    1.6071     1.6721    15.6036
```

The density was found in r²SCAN without spin polarisation or U, in VASP, with plane waves to 500 eV on a 5×5×2 mesh. The levels were then calculated on a 12×10×6 mesh, at 364 distinct points, and BoltzTraP2's Fourier series carried them to a 75×75×33 one. All that took 3869 s on 60 CPUs (AMD EPYC). These are the levels of the 8 bands that come nearest to the Fermi level, in eV from VASP's value of it, at the 120 points where one is nearest.

| k | Band 256 | Band 257 | Band 258 | Band 259 | Band 260 | Band 261 | Band 262 | Band 263 |
| --- | --- | --- | --- | --- | --- | --- | --- | --- |
| (0.5, 0, 0.167) | −0.426 | −0.360 | −0.273 | −0.240 | −0.164 | −0.147 | 0.000 | 0.335 |
| (0.25, 0.3, 0.167) | −0.135 | −0.100 | 0.000 | 0.057 | 0.161 | 0.300 | 0.349 | 0.384 |
| (−0.167, −0.2, 0.167) | −0.065 | 0.000 | 0.044 | 0.165 | 0.196 | 0.267 | 0.344 | 0.398 |
| (0.333, −0.1, 0.167) | −0.165 | −0.110 | −0.070 | 0.000 | 0.067 | 0.118 | 0.195 | 0.293 |
| (0.5, 0.2, 0.333) | −0.303 | −0.112 | 0.000 | 0.036 | 0.121 | 0.203 | 0.282 | 0.303 |
| (0.5, −0.2, 0.333) | −0.278 | −0.091 | 0.000 | 0.047 | 0.108 | 0.202 | 0.290 | 0.303 |
| (−0.167, −0.1, 0.333) | −0.060 | 0.000 | 0.100 | 0.145 | 0.241 | 0.260 | 0.386 | 0.430 |
| (−0.417, 0.1, 0.167) | −0.289 | −0.160 | −0.127 | −0.103 | −0.077 | −0.057 | 0.001 | 0.280 |
| (0.167, 0.4, 0.167) | −0.248 | −0.124 | −0.054 | −0.001 | 0.065 | 0.177 | 0.273 | 0.320 |
| (0, 0.1, 0.333) | −0.059 | 0.001 | 0.050 | 0.201 | 0.237 | 0.283 | 0.344 | 0.399 |
| (0, −0.4, 0.333) | −0.301 | −0.258 | −0.199 | −0.126 | −0.096 | −0.042 | 0.001 | 0.053 |
| (0.25, −0.1, 0.333) | −0.136 | 0.001 | 0.039 | 0.106 | 0.188 | 0.205 | 0.267 | 0.285 |
| (0.25, 0.3, 0.5) | −0.132 | −0.090 | 0.001 | 0.076 | 0.147 | 0.307 | 0.337 | 0.388 |
| (−0.167, 0.4, 0.5) | −0.260 | −0.118 | −0.018 | 0.001 | 0.091 | 0.167 | 0.276 | 0.330 |
| (−0.25, 0.3, 0) | −0.151 | −0.100 | 0.002 | 0.058 | 0.157 | 0.311 | 0.351 | 0.384 |
| (0, 0, 0.167) | −0.060 | 0.002 | 0.100 | 0.205 | 0.223 | 0.346 | 0.364 | 0.406 |
| (−0.083, −0.2, 0.167) | −0.073 | 0.002 | 0.099 | 0.153 | 0.258 | 0.285 | 0.332 | 0.393 |
| (0.083, −0.1, 0.167) | −0.045 | 0.002 | 0.050 | 0.179 | 0.285 | 0.330 | 0.374 | 0.380 |
| (0.25, −0.1, 0.167) | −0.140 | 0.002 | 0.037 | 0.109 | 0.192 | 0.205 | 0.264 | 0.327 |
| (−0.417, −0.1, 0.167) | −0.283 | −0.197 | −0.131 | −0.107 | −0.071 | −0.050 | −0.002 | 0.282 |
| (−0.333, −0.1, 0.167) | −0.161 | −0.127 | −0.066 | −0.002 | 0.023 | 0.100 | 0.202 | 0.276 |
| (−0.25, 0.1, 0.5) | −0.116 | −0.002 | 0.047 | 0.104 | 0.161 | 0.200 | 0.274 | 0.290 |
| (0.5, 0.2, 0.5) | −0.289 | −0.083 | 0.002 | 0.043 | 0.107 | 0.202 | 0.285 | 0.301 |
| (0, 0.3, 0.5) | −0.207 | −0.124 | −0.036 | −0.002 | 0.078 | 0.124 | 0.239 | 0.263 |
| (0.417, 0.1, 0) | −0.274 | −0.199 | −0.152 | −0.116 | −0.076 | −0.039 | −0.003 | 0.279 |
| (−0.333, 0.2, 0) | −0.164 | −0.111 | 0.003 | 0.051 | 0.198 | 0.221 | 0.341 | 0.372 |
| (0.167, 0.3, 0.167) | −0.127 | −0.070 | 0.003 | 0.066 | 0.152 | 0.210 | 0.267 | 0.359 |
| (−0.167, −0.4, 0.167) | −0.266 | −0.118 | −0.091 | −0.003 | 0.077 | 0.172 | 0.291 | 0.341 |
| (−0.167, −0.4, 0.333) | −0.263 | −0.121 | −0.040 | 0.003 | 0.077 | 0.186 | 0.287 | 0.331 |
| (0.333, −0.1, 0.333) | −0.155 | −0.124 | −0.062 | 0.003 | 0.075 | 0.119 | 0.166 | 0.299 |
| (0.083, 0.4, 0.5) | −0.288 | −0.203 | −0.114 | −0.070 | −0.003 | 0.082 | 0.118 | 0.135 |
| (−0.167, 0.3, 0) | −0.129 | −0.079 | −0.004 | 0.070 | 0.143 | 0.210 | 0.257 | 0.351 |
| (−0.417, 0, 0.167) | −0.383 | −0.310 | −0.250 | −0.163 | −0.131 | −0.054 | 0.004 | 0.299 |
| (0.083, 0.1, 0.167) | −0.040 | 0.004 | 0.067 | 0.169 | 0.278 | 0.316 | 0.347 | 0.374 |
| (−0.25, 0.3, 0.167) | −0.135 | −0.096 | −0.004 | 0.049 | 0.162 | 0.304 | 0.332 | 0.375 |
| (−0.167, 0.4, 0.167) | −0.253 | −0.126 | −0.036 | 0.004 | 0.087 | 0.182 | 0.273 | 0.313 |
| (0.25, 0.3, 0.333) | −0.137 | −0.083 | −0.004 | 0.068 | 0.146 | 0.301 | 0.336 | 0.392 |
| (−0.167, 0.1, 0.167) | −0.050 | −0.005 | 0.085 | 0.142 | 0.236 | 0.272 | 0.392 | 0.421 |
| (−0.333, 0.2, 0.167) | −0.177 | −0.142 | −0.005 | 0.057 | 0.191 | 0.221 | 0.334 | 0.388 |
| (0, 0.3, 0.167) | −0.203 | −0.127 | −0.041 | −0.005 | 0.065 | 0.133 | 0.215 | 0.278 |
| (−0.083, −0.4, 0.167) | −0.280 | −0.181 | −0.108 | −0.067 | −0.042 | 0.005 | 0.100 | 0.122 |
| (0.5, −0.2, 0.167) | −0.282 | −0.130 | −0.005 | 0.040 | 0.126 | 0.202 | 0.291 | 0.309 |
| (0, 0, 0.333) | −0.056 | 0.005 | 0.101 | 0.207 | 0.221 | 0.341 | 0.364 | 0.407 |
| (0.167, 0.4, 0.333) | −0.258 | −0.107 | −0.033 | 0.005 | 0.082 | 0.191 | 0.262 | 0.325 |
| (−0.083, 0.5, 0.333) | −0.347 | −0.221 | −0.206 | −0.106 | −0.069 | 0.005 | 0.033 | 0.114 |
| (0.167, −0.4, 0.333) | −0.261 | −0.107 | −0.065 | −0.005 | 0.069 | 0.164 | 0.282 | 0.344 |
| (−0.333, −0.1, 0.333) | −0.174 | −0.095 | −0.077 | 0.005 | 0.049 | 0.119 | 0.208 | 0.283 |
| (−0.25, −0.1, 0.333) | −0.121 | −0.005 | 0.051 | 0.099 | 0.193 | 0.214 | 0.257 | 0.304 |
| (0.167, 0, 0.5) | −0.047 | −0.005 | 0.065 | 0.102 | 0.267 | 0.318 | 0.347 | 0.415 |
| (0.083, 0.5, 0.5) | −0.341 | −0.220 | −0.201 | −0.105 | −0.073 | 0.005 | 0.049 | 0.111 |
| (0.25, 0.1, 0) | −0.115 | 0.006 | 0.040 | 0.103 | 0.170 | 0.197 | 0.259 | 0.289 |
| (0.5, 0.2, 0.167) | −0.308 | −0.155 | −0.006 | 0.031 | 0.138 | 0.202 | 0.284 | 0.310 |
| (−0.25, 0.3, 0.333) | −0.131 | −0.087 | −0.006 | 0.060 | 0.167 | 0.296 | 0.337 | 0.369 |
| (0, −0.2, 0.333) | −0.108 | −0.006 | 0.051 | 0.130 | 0.175 | 0.289 | 0.352 | 0.396 |
| (0.083, −0.1, 0.333) | −0.043 | 0.006 | 0.059 | 0.214 | 0.276 | 0.328 | 0.366 | 0.397 |
| (−0.083, −0.1, 0.333) | −0.042 | 0.006 | 0.057 | 0.174 | 0.296 | 0.338 | 0.366 | 0.415 |
| (−0.167, 0.2, 0.5) | −0.056 | 0.006 | 0.050 | 0.118 | 0.218 | 0.243 | 0.320 | 0.391 |
| (0.333, 0, 0) | −0.273 | −0.178 | −0.136 | −0.107 | 0.007 | 0.071 | 0.208 | 0.303 |
| (0.083, 0.2, 0) | −0.077 | −0.007 | 0.108 | 0.130 | 0.246 | 0.281 | 0.312 | 0.346 |
| (−0.333, 0.3, 0) | −0.283 | −0.103 | 0.007 | 0.077 | 0.241 | 0.335 | 0.387 | 0.455 |
| (0, 0.5, 0) | −0.376 | −0.352 | −0.304 | −0.218 | −0.175 | −0.134 | −0.116 | 0.007 |
| (0, 0.2, 0.167) | −0.112 | −0.009 | 0.007 | 0.131 | 0.168 | 0.292 | 0.330 | 0.368 |
| (−0.167, 0.2, 0.167) | −0.049 | 0.007 | 0.044 | 0.081 | 0.218 | 0.231 | 0.349 | 0.409 |
| (−0.083, 0.2, 0.167) | −0.098 | −0.007 | 0.047 | 0.141 | 0.269 | 0.292 | 0.322 | 0.371 |
| (0, −0.3, 0.167) | −0.181 | −0.130 | −0.075 | 0.007 | 0.104 | 0.175 | 0.219 | 0.294 |
| (−0.25, −0.1, 0.167) | −0.118 | 0.007 | 0.036 | 0.101 | 0.180 | 0.212 | 0.252 | 0.285 |
| (−0.083, −0.2, 0.333) | −0.079 | −0.007 | 0.042 | 0.155 | 0.274 | 0.288 | 0.322 | 0.407 |
| (0.5, 0.2, 0) | −0.299 | −0.165 | −0.008 | 0.033 | 0.142 | 0.201 | 0.289 | 0.314 |
| (0.25, 0.5, 0) | −0.168 | −0.120 | −0.087 | 0.008 | 0.099 | 0.303 | 0.389 | 0.435 |
| (0.167, 0, 0.167) | −0.032 | −0.008 | 0.056 | 0.097 | 0.234 | 0.307 | 0.341 | 0.427 |
| (−0.083, 0.5, 0.167) | −0.354 | −0.230 | −0.203 | −0.131 | −0.082 | −0.008 | 0.026 | 0.114 |
| (−0.333, 0.2, 0.333) | −0.171 | −0.124 | 0.008 | 0.049 | 0.192 | 0.224 | 0.321 | 0.383 |
| (−0.167, −0.3, 0.333) | −0.127 | −0.061 | 0.008 | 0.073 | 0.146 | 0.227 | 0.257 | 0.349 |
| (0.333, 0, 0.5) | −0.273 | −0.176 | −0.141 | −0.103 | 0.008 | 0.114 | 0.189 | 0.303 |
| (0.417, 0.2, 0.5) | −0.223 | −0.119 | −0.008 | 0.065 | 0.151 | 0.197 | 0.298 | 0.344 |
| (−0.417, 0.1, 0) | −0.276 | −0.164 | −0.125 | −0.108 | −0.079 | −0.036 | 0.009 | 0.272 |
| (0.25, 0.3, 0) | −0.131 | −0.116 | 0.009 | 0.052 | 0.180 | 0.293 | 0.362 | 0.381 |
| (0.333, 0.3, 0) | −0.302 | −0.091 | 0.009 | 0.069 | 0.246 | 0.345 | 0.379 | 0.433 |
| (0.167, 0.2, 0.167) | −0.069 | −0.009 | 0.048 | 0.095 | 0.224 | 0.238 | 0.309 | 0.381 |
| (0.333, 0.2, 0.167) | −0.142 | −0.116 | 0.009 | 0.046 | 0.195 | 0.231 | 0.313 | 0.372 |
| (0.333, 0.3, 0.167) | −0.278 | −0.103 | 0.009 | 0.072 | 0.242 | 0.326 | 0.387 | 0.444 |
| (0, 0.5, 0.167) | −0.374 | −0.350 | −0.306 | −0.193 | −0.160 | −0.129 | −0.118 | 0.009 |
| (0.25, 0, 0.333) | −0.129 | −0.069 | −0.009 | 0.077 | 0.132 | 0.177 | 0.259 | 0.293 |
| (−0.167, 0.2, 0.333) | −0.029 | 0.009 | 0.045 | 0.082 | 0.211 | 0.245 | 0.348 | 0.417 |
| (0.417, −0.1, 0.333) | −0.275 | −0.202 | −0.141 | −0.102 | −0.068 | −0.009 | 0.092 | 0.247 |
| (−0.25, 0.3, 0.5) | −0.136 | −0.089 | 0.009 | 0.073 | 0.169 | 0.297 | 0.351 | 0.376 |
| (−0.25, 0, 0.167) | −0.096 | −0.061 | −0.010 | 0.070 | 0.132 | 0.186 | 0.264 | 0.292 |
| (−0.333, 0.1, 0.167) | −0.218 | −0.102 | −0.038 | 0.010 | 0.044 | 0.096 | 0.227 | 0.276 |
| (0.167, −0.4, 0.167) | −0.265 | −0.123 | −0.074 | −0.010 | 0.052 | 0.171 | 0.283 | 0.346 |
| (−0.417, 0.1, 0.5) | −0.281 | −0.188 | −0.153 | −0.099 | −0.069 | −0.010 | 0.065 | 0.261 |
| (0.083, 0.1, 0) | −0.033 | 0.011 | 0.054 | 0.174 | 0.288 | 0.311 | 0.371 | 0.428 |
| (0, 0.4, 0.167) | −0.294 | −0.267 | −0.214 | −0.139 | −0.093 | −0.043 | 0.011 | 0.046 |
| (−0.417, 0.1, 0.333) | −0.291 | −0.170 | −0.139 | −0.099 | −0.075 | −0.020 | 0.011 | 0.276 |
| (0.167, 0.3, 0.5) | −0.127 | −0.072 | −0.011 | 0.063 | 0.147 | 0.230 | 0.270 | 0.355 |
| (0.167, 0.5, 0.5) | −0.299 | −0.180 | −0.052 | −0.011 | 0.107 | 0.193 | 0.253 | 0.337 |
| (0.083, 0, 0) | −0.059 | 0.012 | 0.053 | 0.141 | 0.263 | 0.384 | 0.399 | 0.431 |
| (0, 0.1, 0) | −0.098 | −0.012 | 0.033 | 0.202 | 0.231 | 0.315 | 0.384 | 0.438 |
| (−0.333, 0.3, 0.167) | −0.292 | −0.137 | 0.012 | 0.081 | 0.243 | 0.312 | 0.379 | 0.458 |
| (−0.083, 0.4, 0.167) | −0.290 | −0.206 | −0.104 | −0.070 | −0.012 | 0.045 | 0.103 | 0.124 |
| (0.417, −0.1, 0.167) | −0.273 | −0.184 | −0.129 | −0.109 | −0.073 | −0.012 | 0.053 | 0.256 |
| (0.167, 0, 0.333) | −0.033 | −0.012 | 0.078 | 0.103 | 0.225 | 0.325 | 0.351 | 0.430 |
| (−0.25, 0, 0.333) | −0.139 | −0.069 | 0.012 | 0.068 | 0.125 | 0.185 | 0.249 | 0.306 |
| (0.083, 0.1, 0.333) | −0.046 | −0.012 | 0.027 | 0.198 | 0.278 | 0.308 | 0.356 | 0.383 |
| (−0.417, 0.2, 0.333) | −0.231 | −0.183 | −0.012 | 0.063 | 0.146 | 0.196 | 0.299 | 0.330 |
| (0.167, 0.3, 0.333) | −0.131 | −0.078 | −0.012 | 0.059 | 0.152 | 0.221 | 0.277 | 0.369 |
| (−0.167, 0.5, 0.333) | −0.296 | −0.183 | −0.053 | −0.012 | 0.105 | 0.199 | 0.260 | 0.341 |
| (−0.417, −0.2, 0.333) | −0.212 | −0.153 | −0.012 | 0.070 | 0.145 | 0.195 | 0.303 | 0.341 |
| (0.167, 0.2, 0) | −0.055 | 0.013 | 0.048 | 0.137 | 0.198 | 0.252 | 0.338 | 0.379 |
| (0, 0.3, 0) | −0.210 | −0.134 | −0.054 | 0.013 | 0.089 | 0.140 | 0.249 | 0.259 |
| (0.167, 0.4, 0) | −0.249 | −0.129 | −0.075 | −0.013 | 0.066 | 0.168 | 0.284 | 0.327 |
| (0.25, 0.5, 0.167) | −0.166 | −0.122 | −0.088 | 0.013 | 0.098 | 0.289 | 0.378 | 0.434 |
| (0.417, 0.1, 0.333) | −0.281 | −0.163 | −0.123 | −0.101 | −0.075 | −0.013 | 0.087 | 0.248 |
| (0.5, 0.1, 0.333) | −0.312 | −0.303 | −0.177 | −0.125 | −0.094 | −0.083 | 0.013 | 0.303 |
| (−0.083, 0.2, 0.333) | −0.047 | −0.013 | 0.054 | 0.131 | 0.245 | 0.290 | 0.333 | 0.354 |
| (0.083, 0.5, 0.333) | −0.339 | −0.223 | −0.194 | −0.123 | −0.085 | −0.013 | 0.059 | 0.097 |
| (0.167, −0.3, 0.333) | −0.141 | −0.061 | −0.013 | 0.105 | 0.145 | 0.215 | 0.275 | 0.358 |
| (−0.417, −0.3, 0.333) | −0.318 | −0.153 | −0.013 | 0.156 | 0.239 | 0.359 | 0.467 | 0.530 |
| (0, 0, 0.5) | −0.078 | −0.013 | 0.092 | 0.189 | 0.209 | 0.354 | 0.400 | 0.446 |
| (0.167, 0.1, 0) | −0.014 | 0.033 | 0.114 | 0.135 | 0.195 | 0.273 | 0.301 | 0.415 |
| (0.333, 0.1, 0) | −0.175 | −0.097 | −0.073 | 0.014 | 0.035 | 0.083 | 0.185 | 0.287 |

For the density VASP printed:

```
       N       E                     dE             d eps       ncg     rms          rms(c)
DAV:   1    -0.189727724990E+04   -0.18973E+04   -0.14309E+03 26736   0.127E+02    0.168E+02
DAV:   2    -0.410074644718E+04   -0.22035E+04   -0.37682E+04 25557   0.202E+02    0.609E+02
DAV:   3    -0.215047929412E+04    0.19503E+04   -0.53832E+03 23586   0.227E+02    0.325E+02
DAV:   4    -0.117196147480E+04    0.97852E+03   -0.35644E+03 23604   0.976E+01    0.121E+02
DAV:   5    -0.125557871029E+04   -0.83617E+02   -0.15931E+03 22812   0.736E+01    0.959E+01
DAV:   6    -0.125737395756E+04   -0.17952E+01   -0.23180E+02 23154   0.310E+01    0.765E+01
DAV:   7    -0.125424499503E+04    0.31290E+01   -0.69008E+01 25125   0.186E+01    0.639E+01
DAV:   8    -0.124340173527E+04    0.10843E+02   -0.41329E+01 22920   0.141E+01    0.506E+01
DAV:   9    -0.123985150369E+04    0.35502E+01   -0.36386E+01 24774   0.163E+01    0.382E+01
DAV:  10    -0.123614942617E+04    0.37021E+01   -0.20299E+01 23541   0.117E+01    0.337E+01
DAV:  11    -0.123668268763E+04   -0.53326E+00   -0.10751E+01 24423   0.872E+00    0.272E+01
DAV:  12    -0.123539332823E+04    0.12894E+01   -0.44105E+00 23442   0.606E+00    0.248E+01
DAV:  13    -0.123550386894E+04   -0.11054E+00   -0.14748E+00 24648   0.299E+00    0.202E+01
DAV:  14    -0.123502501159E+04    0.47886E+00   -0.10367E+00 24432   0.288E+00    0.141E+01
DAV:  15    -0.123503948278E+04   -0.14471E-01   -0.31548E-01 22938   0.172E+00    0.107E+01
DAV:  16    -0.123495922495E+04    0.80258E-01   -0.11134E-01 24621   0.110E+00    0.874E+00
DAV:  17    -0.123489320304E+04    0.66022E-01   -0.12961E-01 24855   0.938E-01    0.705E+00
DAV:  18    -0.123488787374E+04    0.53293E-02   -0.39874E-02 23793   0.494E-01    0.564E+00
DAV:  19    -0.123487655340E+04    0.11320E-01   -0.23537E-02 24801   0.410E-01    0.448E+00
DAV:  20    -0.123487924452E+04   -0.26911E-02   -0.11942E-02 23694   0.342E-01    0.314E+00
DAV:  21    -0.123486666811E+04    0.12576E-01   -0.13304E-02 24513   0.344E-01    0.289E+00
DAV:  22    -0.123486385861E+04    0.28095E-02   -0.63382E-03 23757   0.224E-01    0.196E+00
DAV:  23    -0.123486239112E+04    0.14675E-02   -0.22807E-03 21480   0.131E-01    0.157E+00
DAV:  24    -0.123486158382E+04    0.80731E-03   -0.96501E-04 16143   0.938E-02    0.127E+00
DAV:  25    -0.123486075835E+04    0.82546E-03   -0.12967E-03 18528   0.926E-02    0.102E+00
DAV:  26    -0.123486016384E+04    0.59451E-03   -0.34458E-03 23748   0.158E-01    0.562E-01
DAV:  27    -0.123485997977E+04    0.18406E-03   -0.13441E-03 18519   0.877E-02    0.364E-01
DAV:  28    -0.123485974296E+04    0.23681E-03   -0.20094E-04 11625   0.457E-02    0.302E-01
DAV:  29    -0.123485972963E+04    0.13328E-04   -0.11381E-04  9699   0.353E-02    0.273E-01
DAV:  30    -0.123485959631E+04    0.13332E-03   -0.20574E-04 10599   0.396E-02    0.243E-01
DAV:  31    -0.123485936125E+04    0.23505E-03   -0.40985E-04 13092   0.425E-02    0.196E-01
DAV:  32    -0.123485928443E+04    0.76821E-04   -0.11956E-04  9609   0.333E-02    0.149E-01
DAV:  33    -0.123485923254E+04    0.51896E-04   -0.10416E-04  9483   0.319E-02    0.924E-02
DAV:  34    -0.123485921861E+04    0.13925E-04   -0.10260E-04  9699   0.274E-02    0.645E-02
DAV:  35    -0.123485921935E+04   -0.73836E-06   -0.52077E-05  9186   0.253E-02
   1 F= -.12348592E+04 E0= -.12348018E+04  d E =-.114908E+00
```

### The Fermi surface

Counting the electrons on the fine mesh at 300 K puts the Fermi level 0 meV from VASP's. The sheets are:

| Band | Share of the zone filled | States per eV and cell | Speed (10⁶ m/s) | Width (eV) |
| --- | --- | --- | --- | --- |
| 256 | 0.976 | 1.56 | 0.11 | 0.43 |
| 257 | 0.874 | 5.14 | 0.11 | 0.42 |
| 258 | 0.610 | 8.14 | 0.15 | 0.43 |
| 259 | 0.252 | 4.45 | 0.21 | 0.47 |
| 260 | 0.148 | 2.06 | 0.31 | 0.64 |
| 261 | 0.094 | 1.53 | 0.33 | 0.64 |
| 262 | 0.042 | 1.09 | 0.32 | 0.71 |
| 263 | 0.006 | 0.372 | 0.18 | 0.74 |

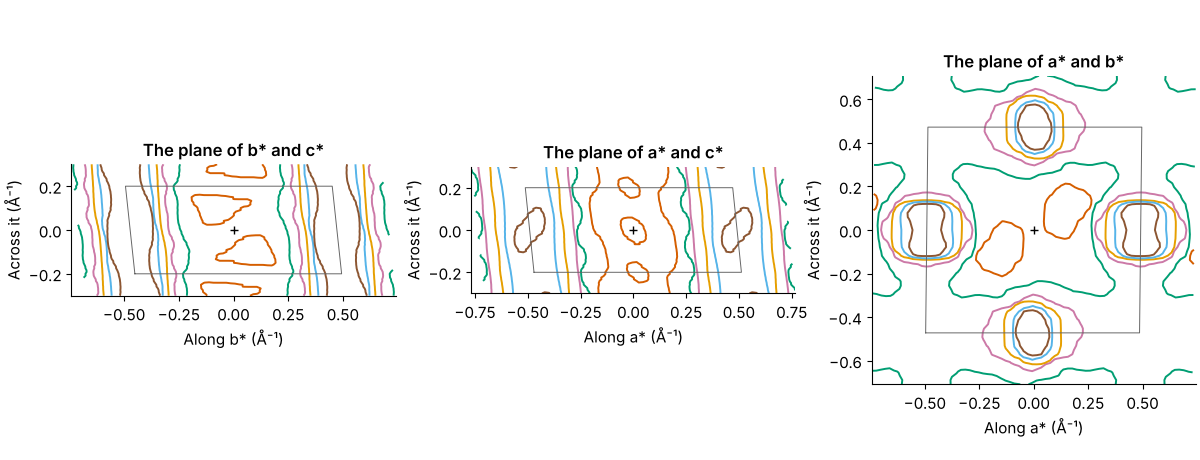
The Fermi surface of SrNb5Pt3 (F1), cut by three planes through Γ, which the cross marks. The grey outline is one cell of the reciprocal lattice, whose a*, b* and c* lie along the Cartesian directions (0.99, 0.00, −0.10), (0.00, 0.99, −0.11) and (0.00, 0.00, 1.00). Colours tell the bands apart.

### Conduction

With one time τ between collisions, σ/τ = e² ∑ vv (−∂f/∂E) over a unit volume. At 300 K, in 10¹⁹ S/(m s), it is:

```
   10.694     0.026    -0.054
    0.026    11.037    -0.014
   -0.054    -0.014     0.947
```

Each principal value gives a plasma energy ħ√(σ/τε₀). With one free path λ instead, σ/λ is the same sum with each term over its speed. In 10¹⁴ S/m² it is:

```
    4.459     0.017    -0.025
    0.017     4.567    -0.011
   -0.025    -0.011     0.733
```

8 bands cross the Fermi level, with 0.68 states per eV and atom and a root mean square speed of 0.20×10⁶ m/s. The unscreened plasma energies along the principal axes are 0.68, 2.3 and 2.3 eV. The product of the resistivity and the free path is 31×10⁻¹⁶ Ω m², the inverse of the mean σ/λ, which is for grains side by side.

| T (K) | Fermi level (meV) | States per eV and atom | σ/τ (S/(m s)) | σ/τ on the coarser mesh | S (μV/K) | S on the coarser mesh |
| --- | --- | --- | --- | --- | --- | --- |
| 300 | 0 | 0.680 | 7.56×10¹⁹ | 5.90×10¹⁹ | −4.7 | −2.2 |
| 600 | +2 | 0.668 | 7.55×10¹⁹ | 5.88×10¹⁹ | −8.8 | −6.7 |
| 900 | +4 | 0.663 | 7.46×10¹⁹ | 5.79×10¹⁹ | −9.1 | −8.1 |

### Limits

With the bands that adjoin them, those at the Fermi level span at least 2.2 eV. A large cell folds its bands, so one band's width doesn't show that the electrons are localised. Two bands touch within 0.1 eV of the Fermi level. The Fourier series rounds that crossing, which tends to make the density of states too high and the speeds too low. Spin–orbit coupling, which is strong on Pt, may split bands and reshape the sheets. A mesh twice as coarse, on the same density, changes the mean σ/τ by 22%, and a Fourier series smooths the places where bands cross. Spin–orbit coupling is left out. The time between collisions wasn't calculated, since that needs the coupling to phonons, so no resistivity is predicted. One time for all carriers often gives a metal's Seebeck coefficient the wrong sign.
